# Powder patterns and thermal motion: Na8Li7Ga7Cu8Br30, polymorph S4

DFT here is VASP in r²SCAN+rVV10.

The nominal charges in Na8Li7Ga7Cu8Br30 are Na +1, Li +1, Ga +1, Cu +1 and Br -1.

The phonons here are calculated in the learned interatomic potential that was used for the structure search.

A powder pattern is how a laboratory would recognise the phase. The lines' places follow from the cell by Bragg's law, λ = 2d sin θ, and their strengths from the structure factor F = Σ f·exp(−2π² g·U·g)·exp(2πi g·r), summed over the atoms. Here g is the reciprocal vector of length 1/d, r an atom's place, U its tensor of mean square displacements, and f its scattering strength. For X-rays f starts at the atomic number and falls with sin θ/λ, and for neutrons it's a fixed length, which doesn't grow with the atomic number. Both come from standard tables for neutral, natural atoms. The wavelength is set to λ = 1.5406 Å (copper Kα₁) throughout.

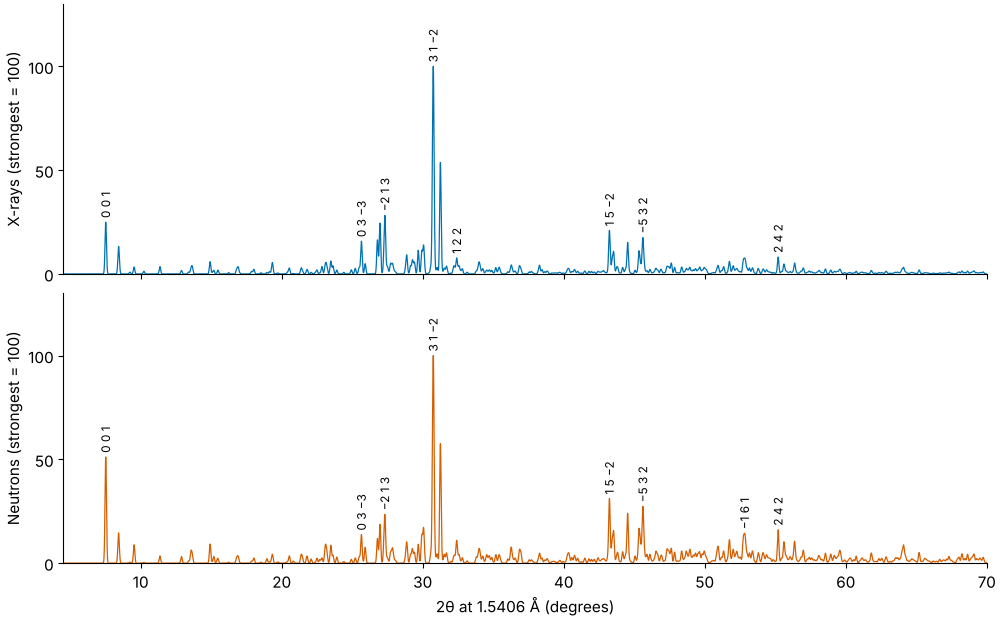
The calculated powder pattern of S4, for X-rays (top) and neutrons (bottom). Lines are given a full width of 0.12°, and some strong peaks are labelled, in the conventional cell of S4, by the reflection that adds the most at their top.

## Polymorph S4

DFT's static cell, in P1, has a = 10.605, b = 12.448 and c = 13.138 Å, with α = 111.9°, β = 95.9° and γ = 110.5°. No thermal expansion could be calculated for it, so that cell is used, and a warm sample's lines would shift.

### Thermal motion

An atom of mass m has U = Σ E·e·e*/(m·ω²), averaged over the mesh's wave vectors and summed over the branches, where E is a mode's energy with its zero-point part and e the atom's part of its eigenvector. These come from the learned potential's harmonic phonons, on a mesh of 8×6×6. A finite mesh misses a little of the longest waves' motion. At 300 K the distinct sites have the following, in Å², with B = 8π²U for the mean.

| Element and Wyckoff letter | x | y | z | Least U | Middle | Greatest | Mean U | B |
| --- | --- | --- | --- | --- | --- | --- | --- | --- |
| Li a | 0.8077 | 0.1540 | 0.3058 | 0.0411 | 0.0455 | 0.0532 | 0.0466 | 3.68 |
| Li a | 0.8635 | 0.6451 | 0.1763 | 0.0268 | 0.0392 | 0.1045 | 0.0568 | 4.49 |
| Li a | 0.6299 | 0.3024 | 0.1523 | 0.0332 | 0.0419 | 0.0668 | 0.0473 | 3.73 |
| Li a | 0.4228 | 0.9364 | 0.1168 | 0.0307 | 0.0759 | 0.2098 | 0.1054 | 8.33 |
| Li a | 0.1824 | 0.5587 | 0.0891 | 0.0308 | 0.0459 | 0.0565 | 0.0444 | 3.51 |
| Li a | 0.4790 | 0.2231 | 0.3907 | 0.0244 | 0.0432 | 0.2194 | 0.0956 | 7.55 |
| Li a | 0.0400 | 0.4963 | 0.3393 | 0.0354 | 0.0369 | 0.0504 | 0.0409 | 3.23 |
| Na a | 0.4600 | 0.4652 | 0.9729 | 0.0223 | 0.0308 | 0.0730 | 0.0420 | 3.32 |
| Na a | 0.3476 | 0.4108 | 0.2625 | 0.0231 | 0.0322 | 0.0397 | 0.0317 | 2.50 |
| Na a | 0.7943 | 0.3600 | 0.8796 | 0.0237 | 0.0293 | 0.0337 | 0.0289 | 2.28 |
| Na a | 0.5641 | 0.0166 | 0.8358 | 0.0238 | 0.0373 | 0.0434 | 0.0348 | 2.75 |
| Na a | 0.1079 | 0.0394 | 0.2010 | 0.0250 | 0.0288 | 0.0345 | 0.0294 | 2.32 |
| Na a | 0.2114 | 0.3553 | 0.5350 | 0.0257 | 0.0418 | 0.0522 | 0.0399 | 3.15 |
| Na a | 0.9495 | 0.2092 | 0.0456 | 0.0233 | 0.0270 | 0.0344 | 0.0283 | 2.23 |
| Na a | 0.2856 | 0.8766 | 0.3631 | 0.0249 | 0.0373 | 0.0562 | 0.0395 | 3.12 |
| Cu a | 0.6053 | 0.8403 | 0.2722 | 0.0282 | 0.0413 | 0.0734 | 0.0476 | 3.76 |
| Cu a | 0.4574 | 0.7737 | 0.5151 | 0.0242 | 0.0451 | 0.0918 | 0.0537 | 4.24 |
| Cu a | 0.6747 | 0.6245 | 0.6025 | 0.0210 | 0.0239 | 0.0325 | 0.0258 | 2.04 |
| Cu a | 0.5037 | 0.7473 | 0.8524 | 0.0221 | 0.0291 | 0.0548 | 0.0353 | 2.79 |
| Cu a | 0.0096 | 0.2301 | 0.7154 | 0.0265 | 0.0444 | 0.0556 | 0.0422 | 3.33 |
| Cu a | 0.8883 | 0.6730 | 0.7329 | 0.0162 | 0.0207 | 0.0464 | 0.0278 | 2.19 |
| Cu a | 0.3668 | 0.1599 | 0.6243 | 0.0295 | 0.0354 | 0.0435 | 0.0361 | 2.85 |
| Cu a | 0.1812 | 0.7984 | 0.6176 | 0.0324 | 0.0409 | 0.1524 | 0.0752 | 5.94 |
| Ga a | 0.7119 | 0.8557 | 0.9971 | 0.0197 | 0.0256 | 0.0346 | 0.0266 | 2.10 |
| Ga a | 0.2443 | 0.1049 | 0.9212 | 0.0321 | 0.0362 | 0.0482 | 0.0388 | 3.07 |
| Ga a | 0.9095 | 0.4863 | 0.5990 | 0.0205 | 0.0335 | 0.0414 | 0.0318 | 2.51 |
| Ga a | 0.7551 | 0.6566 | 0.4480 | 0.0183 | 0.0249 | 0.0438 | 0.0290 | 2.29 |
| Ga a | 0.0558 | 0.6936 | 0.8841 | 0.0158 | 0.0259 | 0.0367 | 0.0262 | 2.07 |
| Ga a | 0.9773 | 0.0064 | 0.5594 | 0.0358 | 0.0566 | 0.2030 | 0.0985 | 7.78 |
| Ga a | 0.6634 | 0.5488 | 0.7475 | 0.0137 | 0.0204 | 0.0267 | 0.0203 | 1.60 |
| Br a | 0.0684 | 0.2763 | 0.2893 | 0.0208 | 0.0213 | 0.0236 | 0.0219 | 1.73 |
| Br a | 0.8227 | 0.9101 | 0.2120 | 0.0178 | 0.0245 | 0.0456 | 0.0293 | 2.31 |
| Br a | 0.6242 | 0.5325 | 0.2273 | 0.0189 | 0.0264 | 0.0335 | 0.0263 | 2.07 |
| Br a | 0.1608 | 0.5869 | 0.5657 | 0.0216 | 0.0270 | 0.0396 | 0.0294 | 2.32 |
| Br a | 0.9286 | 0.2553 | 0.5507 | 0.0216 | 0.0290 | 0.0326 | 0.0278 | 2.19 |
| Br a | 0.6770 | 0.8519 | 0.4541 | 0.0211 | 0.0235 | 0.0372 | 0.0273 | 2.15 |
| Br a | 0.3298 | 0.8345 | 0.8906 | 0.0181 | 0.0256 | 0.0288 | 0.0242 | 1.91 |
| Br a | 0.0805 | 0.4868 | 0.8649 | 0.0170 | 0.0293 | 0.0331 | 0.0265 | 2.09 |
| Br a | 0.8416 | 0.1356 | 0.8010 | 0.0214 | 0.0300 | 0.0353 | 0.0289 | 2.28 |
| Br a | 0.3816 | 0.1639 | 0.1747 | 0.0211 | 0.0233 | 0.0273 | 0.0239 | 1.89 |
| Br a | 0.1318 | 0.7924 | 0.1169 | 0.0195 | 0.0261 | 0.0709 | 0.0389 | 3.07 |
| Br a | 0.9303 | 0.4528 | 0.1250 | 0.0205 | 0.0214 | 0.0360 | 0.0260 | 2.05 |
| Br a | 0.4639 | 0.4359 | 0.4744 | 0.0165 | 0.0244 | 0.0282 | 0.0230 | 1.82 |
| Br a | 0.2361 | 0.1063 | 0.4337 | 0.0192 | 0.0255 | 0.0370 | 0.0272 | 2.15 |
| Br a | 0.9920 | 0.7455 | 0.3898 | 0.0212 | 0.0245 | 0.0469 | 0.0309 | 2.44 |
| Br a | 0.5769 | 0.7840 | 0.6864 | 0.0167 | 0.0198 | 0.0417 | 0.0261 | 2.06 |
| Br a | 0.4189 | 0.5180 | 0.7708 | 0.0161 | 0.0198 | 0.0267 | 0.0208 | 1.65 |
| Br a | 0.2316 | 0.2166 | 0.7539 | 0.0202 | 0.0251 | 0.0488 | 0.0314 | 2.48 |
| Br a | 0.6853 | 0.0934 | 0.0904 | 0.0205 | 0.0220 | 0.0296 | 0.0240 | 1.90 |
| Br a | 0.4332 | 0.7037 | 0.0962 | 0.0230 | 0.0251 | 0.0354 | 0.0278 | 2.20 |
| Br a | 0.2222 | 0.3472 | 0.0412 | 0.0196 | 0.0227 | 0.0275 | 0.0233 | 1.84 |
| Br a | 0.7837 | 0.3781 | 0.3730 | 0.0209 | 0.0245 | 0.0560 | 0.0338 | 2.67 |
| Br a | 0.5484 | 0.0363 | 0.3377 | 0.0184 | 0.0304 | 0.0315 | 0.0267 | 2.11 |
| Br a | 0.2907 | 0.6372 | 0.3336 | 0.0204 | 0.0239 | 0.0273 | 0.0239 | 1.88 |
| Br a | 0.0123 | 0.8571 | 0.6986 | 0.0188 | 0.0205 | 0.0432 | 0.0275 | 2.17 |
| Br a | 0.6089 | 0.3094 | 0.6636 | 0.0167 | 0.0234 | 0.0308 | 0.0236 | 1.87 |
| Br a | 0.3835 | 0.9595 | 0.6138 | 0.0171 | 0.0271 | 0.0290 | 0.0244 | 1.93 |
| Br a | 0.9557 | 0.9636 | 0.9777 | 0.0171 | 0.0265 | 0.0276 | 0.0237 | 1.87 |
| Br a | 0.7459 | 0.5901 | 0.9622 | 0.0192 | 0.0275 | 0.0301 | 0.0256 | 2.02 |
| Br a | 0.5397 | 0.2506 | 0.9416 | 0.0209 | 0.0226 | 0.0289 | 0.0241 | 1.90 |

| T (K) | Mean U of Li | Mean U of Na | Mean U of Cu | Mean U of Ga | Mean U of Br |
| --- | --- | --- | --- | --- | --- |
| 0 | 0.0141 | 0.0063 | 0.0042 | 0.0037 | 0.0030 |
| 100 | 0.0252 | 0.0129 | 0.0149 | 0.0134 | 0.0093 |
| 200 | 0.0432 | 0.0233 | 0.0288 | 0.0260 | 0.0179 |
| 300 | 0.0624 | 0.0343 | 0.0430 | 0.0387 | 0.0266 |
| 400 | 0.0822 | 0.0454 | 0.0572 | 0.0515 | 0.0354 |
| 600 | 0.1221 | 0.0678 | 0.0856 | 0.0772 | 0.0530 |
| 900 | 0.1823 | 0.1014 | 0.1283 | 0.1157 | 0.0794 |

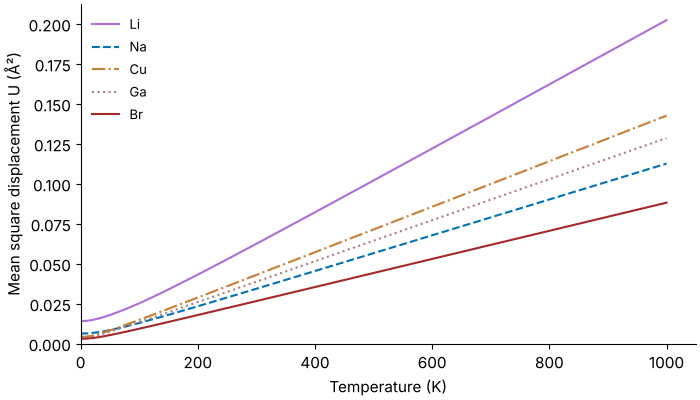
The harmonic mean square displacement along one direction in S4, averaged over directions and over each element's atoms. What remains at 0 K is zero-point motion.

### The strongest X-ray line, worked through

For 3 1 −2, d = 2.9032 Å, so 2θ = 30.77° and sin θ/λ = 0.1722 per Å. Each element's sum is over its atoms in the calculated cell of 60, and holds their phases and thermal factors.

| Element | f (electrons) | Sum, real part | Imaginary part |
| --- | --- | --- | --- |
| Li | 1.82 | 4.900 | −2.582 |
| Na | 8.72 | 6.936 | −1.671 |
| Cu | 24.55 | 2.344 | 0.338 |
| Ga | 25.93 | 5.778 | 0.241 |
| Br | 29.02 | 19.948 | −6.074 |

Adding f times each sum gives |F| = 874.7 electrons. The line's strength is |F|² times the number of equivalent reflections, 2, times the Lorentz and polarisation factor (1 + cos²2θ)/(sin²θ·cos θ) = 25.6. Neutrons have the same form without the factor 1 + cos²2θ.

### Lines

From 2θ = 3.1° to 70°, 466 distinct reflections reach 1% of the strongest for X-rays or for neutrons. These are the 150 strongest. Reflections that overlap are listed apart.

| h k l | d (Å) | 2θ (°) | Equivalents | X-ray F (electrons) | X-ray strength (strongest = 100) | Neutron F (fm) | Neutron strength (strongest = 100) |
| --- | --- | --- | --- | --- | --- | --- | --- |
| 0 0 1 | 11.7430 | 7.52 | 2 | 135.6 | 43.3 | 50.2 | 86.1 |
| 0 1 0 | 10.4774 | 8.43 | 2 | 108.0 | 21.8 | 29.6 | 23.8 |
| 1 −1 0 | 9.2708 | 9.53 | 2 | 63.2 | 5.8 | 26.4 | 14.9 |
| 1 −1 1 | 7.7778 | 11.37 | 2 | 77.3 | 6.1 | 19.7 | 5.8 |
| −1 1 1 | 6.8611 | 12.89 | 2 | 60.2 | 2.9 | 21.4 | 5.3 |
| 0 1 1 | 6.5240 | 13.56 | 2 | 73.0 | 3.8 | 28.3 | 8.5 |
| 1 1 −1 | 6.4870 | 13.64 | 2 | 65.5 | 3.0 | 18.0 | 3.4 |
| 0 1 −2 | 6.4754 | 13.66 | 2 | 66.4 | 3.1 | 18.0 | 3.4 |
| 1 1 0 | 5.9315 | 14.92 | 2 | 128.7 | 9.8 | 40.8 | 14.6 |
| 0 2 −1 | 5.8299 | 15.19 | 2 | 71.6 | 2.9 | 25.1 | 5.3 |
| 0 2 0 | 5.2387 | 16.91 | 2 | 111.1 | 5.6 | 28.0 | 5.4 |
| 2 0 −1 | 4.9162 | 18.03 | 2 | 98.0 | 3.9 | 26.0 | 4.1 |
| 2 −1 1 | 4.6792 | 18.95 | 2 | 57.1 | 1.2 | 25.3 | 3.5 |
| 1 1 1 | 4.5842 | 19.35 | 2 | 153.6 | 8.2 | 33.3 | 5.9 |
| 2 0 −2 | 4.3204 | 20.54 | 2 | 126.3 | 4.9 | 35.2 | 5.8 |
| 0 2 1 | 4.1538 | 21.37 | 2 | 100.2 | 2.8 | 32.7 | 4.6 |
| −2 1 2 | 4.0769 | 21.78 | 2 | 91.9 | 2.3 | 32.7 | 4.5 |
| 1 0 −3 | 4.0209 | 22.09 | 2 | 71.4 | 1.3 | 28.8 | 3.4 |
| 1 2 0 | 3.9484 | 22.50 | 2 | 113.8 | 3.3 | 31.7 | 4.0 |
| 2 −2 2 | 3.8889 | 22.85 | 2 | 158.8 | 6.2 | 33.4 | 4.3 |
| 1 −2 3 | 3.8529 | 23.07 | 2 | 126.3 | 3.8 | 45.7 | 7.8 |
| 1 −3 0 | 3.8427 | 23.13 | 2 | 149.1 | 5.3 | 49.4 | 9.1 |
| 0 3 −2 | 3.8295 | 23.21 | 2 | 136.9 | 4.5 | 43.4 | 7.0 |
| 1 −1 3 | 3.7842 | 23.49 | 2 | 164.6 | 6.3 | 46.8 | 7.9 |
| 2 −1 2 | 3.7837 | 23.49 | 2 | 111.9 | 2.9 | 36.1 | 4.7 |
| 2 −3 1 | 3.7608 | 23.64 | 2 | 170.5 | 6.6 | 41.9 | 6.3 |
| 1 2 −3 | 3.7197 | 23.90 | 2 | 121.0 | 3.3 | 37.7 | 5.0 |
| −1 2 2 | 3.5679 | 24.94 | 2 | 130.4 | 3.5 | 30.7 | 3.0 |
| 2 0 −3 | 3.5294 | 25.21 | 2 | 152.9 | 4.7 | 35.1 | 3.9 |
| 0 3 0 | 3.4925 | 25.48 | 2 | 140.7 | 3.9 | 33.2 | 3.4 |
| 0 3 −3 | 3.4701 | 25.65 | 2 | 343.6 | 22.7 | 74.7 | 17.0 |
| 1 −3 3 | 3.4686 | 25.66 | 2 | 155.3 | 4.6 | 44.6 | 6.1 |
| 2 1 −3 | 3.4345 | 25.92 | 2 | 209.6 | 8.3 | 63.4 | 12.0 |
| 1 2 1 | 3.3252 | 26.79 | 2 | 398.2 | 27.9 | 82.4 | 19.1 |
| −3 2 1 | 3.3052 | 26.95 | 2 | 137.7 | 3.3 | 32.5 | 2.9 |
| −1 3 1 | 3.3041 | 26.96 | 2 | 154.8 | 4.2 | 40.7 | 4.6 |
| 3 −2 1 | 3.3029 | 26.97 | 2 | 447.5 | 34.7 | 92.2 | 23.6 |
| 2 1 1 | 3.2701 | 27.25 | 2 | 256.4 | 11.1 | 66.9 | 12.2 |
| −2 1 3 | 3.2616 | 27.32 | 2 | 507.4 | 43.4 | 111.4 | 33.6 |
| 3 −1 1 | 3.2166 | 27.71 | 2 | 147.3 | 3.5 | 37.9 | 3.8 |
| 2 2 −1 | 3.2088 | 27.78 | 2 | 137.4 | 3.1 | 37.9 | 3.8 |
| 2 −2 3 | 3.1998 | 27.86 | 2 | 213.7 | 7.4 | 63.9 | 10.6 |
| 1 2 −4 | 3.1010 | 28.77 | 2 | 128.3 | 2.5 | 37.1 | 3.4 |
| 1 −4 2 | 3.0922 | 28.85 | 2 | 255.8 | 9.8 | 56.1 | 7.7 |
| 3 −3 0 | 3.0903 | 28.87 | 2 | 147.6 | 3.3 | 52.3 | 6.7 |
| 1 −4 1 | 3.0630 | 29.13 | 2 | 210.9 | 6.5 | 53.2 | 6.8 |
| 2 2 −3 | 3.0501 | 29.26 | 2 | 229.2 | 7.7 | 62.5 | 9.3 |
| 1 0 −4 | 3.0452 | 29.30 | 2 | 190.0 | 5.2 | 37.0 | 3.3 |
| 1 −2 4 | 3.0340 | 29.42 | 2 | 241.4 | 8.4 | 57.3 | 7.7 |
| 2 −4 1 | 3.0076 | 29.68 | 2 | 334.0 | 15.8 | 65.4 | 9.9 |
| 0 3 1 | 3.0064 | 29.69 | 2 | 173.8 | 4.3 | 48.7 | 5.5 |
| 0 3 −4 | 2.9827 | 29.93 | 2 | 363.4 | 18.3 | 97.1 | 21.5 |
| −3 2 2 | 2.9718 | 30.05 | 2 | 262.9 | 9.5 | 74.5 | 12.6 |
| 2 −4 2 | 2.9706 | 30.06 | 2 | 207.0 | 5.9 | 54.1 | 6.6 |
| 3 −2 2 | 2.9684 | 30.08 | 2 | 223.9 | 6.9 | 61.4 | 8.5 |
| 2 2 0 | 2.9658 | 30.11 | 2 | 153.9 | 3.2 | 30.6 | 2.1 |
| 1 −4 3 | 2.9224 | 30.57 | 2 | 177.5 | 4.2 | 48.1 | 5.1 |
| 1 −1 4 | 2.9082 | 30.72 | 2 | 846.3 | 94.0 | 202.9 | 89.3 |
| 3 1 −1 | 2.9068 | 30.73 | 2 | 158.1 | 3.3 | 22.2 | 1.1 |
| 3 1 −2 | 2.9032 | 30.77 | 2 | 874.7 | 100.0 | 215.0 | 100.0 |
| 3 0 −3 | 2.8802 | 31.02 | 2 | 201.2 | 5.2 | 57.9 | 7.2 |
| 2 −4 0 | 2.8597 | 31.25 | 2 | 857.9 | 93.0 | 214.5 | 96.7 |
| −1 2 3 | 2.8363 | 31.52 | 2 | 180.6 | 4.0 | 54.8 | 6.2 |
| 0 4 −3 | 2.8238 | 31.66 | 2 | 189.2 | 4.4 | 50.6 | 5.3 |
| 1 3 −4 | 2.7799 | 32.17 | 2 | 184.6 | 4.0 | 40.0 | 3.2 |
| −1 3 2 | 2.7737 | 32.25 | 2 | 197.5 | 4.6 | 47.8 | 4.5 |
| 1 2 2 | 2.7603 | 32.41 | 2 | 326.3 | 12.4 | 94.4 | 17.5 |
| 3 1 0 | 2.7465 | 32.58 | 2 | 224.9 | 5.8 | 56.3 | 6.2 |
| 2 2 −4 | 2.7274 | 32.81 | 2 | 194.1 | 4.3 | 48.2 | 4.5 |
| −2 1 4 | 2.6505 | 33.79 | 2 | 149.1 | 2.4 | 50.4 | 4.6 |
| 0 2 3 | 2.6306 | 34.05 | 2 | 170.9 | 3.1 | 50.1 | 4.5 |
| −2 4 1 | 2.5949 | 34.54 | 2 | 118.4 | 1.4 | 50.2 | 4.4 |
| 1 3 1 | 2.5690 | 34.90 | 2 | 172.9 | 3.0 | 51.5 | 4.5 |
| −1 4 1 | 2.5474 | 35.20 | 2 | 154.8 | 2.3 | 50.2 | 4.2 |
| −4 2 2 | 2.4745 | 36.28 | 2 | 255.5 | 6.0 | 81.1 | 10.5 |
| 1 3 −5 | 2.4362 | 36.86 | 2 | 224.9 | 4.5 | 67.3 | 7.0 |
| 4 −1 1 | 2.4291 | 36.98 | 2 | 149.2 | 2.0 | 51.6 | 4.1 |
| 1 −1 5 | 2.3495 | 38.28 | 2 | 263.1 | 5.6 | 59.0 | 5.0 |
| 3 −2 4 | 2.2325 | 40.37 | 2 | 187.8 | 2.5 | 63.4 | 5.3 |
| 2 3 −5 | 2.2220 | 40.57 | 2 | 150.4 | 1.6 | 53.0 | 3.7 |
| 2 −2 5 | 2.2126 | 40.75 | 2 | 188.0 | 2.5 | 58.6 | 4.4 |
| 3 0 3 | 2.2004 | 40.98 | 2 | 177.0 | 2.2 | 55.2 | 3.9 |
| 1 5 −2 | 2.0909 | 43.24 | 2 | 683.2 | 28.9 | 184.9 | 39.8 |
| 2 −1 5 | 2.0879 | 43.30 | 2 | 225.3 | 3.1 | 69.3 | 5.6 |
| 3 −5 4 | 2.0816 | 43.44 | 2 | 380.0 | 8.8 | 100.2 | 11.6 |
| 2 2 −6 | 2.0770 | 43.54 | 2 | 528.3 | 17.0 | 143.5 | 23.7 |
| −5 3 1 | 2.0680 | 43.74 | 2 | 238.3 | 3.4 | 54.0 | 3.3 |
| −1 5 1 | 2.0636 | 43.84 | 2 | 187.0 | 2.1 | 58.2 | 3.8 |
| 2 −5 5 | 2.0489 | 44.17 | 2 | 280.8 | 4.7 | 83.1 | 7.7 |
| 4 0 2 | 2.0330 | 44.53 | 2 | 654.2 | 24.8 | 184.2 | 37.5 |
| −1 3 4 | 1.9990 | 45.33 | 2 | 555.9 | 17.2 | 150.3 | 24.2 |
| 2 3 −6 | 1.9946 | 45.44 | 2 | 271.3 | 4.1 | 78.5 | 6.6 |
| 1 4 −6 | 1.9943 | 45.44 | 2 | 184.6 | 1.9 | 63.9 | 4.4 |
| −5 3 2 | 1.9877 | 45.60 | 2 | 671.5 | 24.8 | 184.6 | 36.1 |
| 3 −4 5 | 1.9858 | 45.65 | 2 | 261.6 | 3.7 | 77.4 | 6.3 |
| 5 0 −2 | 1.9833 | 45.71 | 2 | 286.4 | 4.5 | 72.9 | 5.6 |
| 5 −3 2 | 1.9498 | 46.54 | 2 | 234.1 | 2.9 | 80.7 | 6.7 |
| 5 −1 1 | 1.9458 | 46.64 | 2 | 206.6 | 2.2 | 71.7 | 5.2 |
| 5 0 −3 | 1.9368 | 46.87 | 2 | 244.8 | 3.1 | 62.3 | 3.9 |
| 4 1 −5 | 1.9336 | 46.95 | 2 | 189.7 | 1.8 | 68.6 | 4.7 |
| 0 6 −2 | 1.9197 | 47.31 | 2 | 212.2 | 2.3 | 63.9 | 4.1 |
| −4 1 5 | 1.9186 | 47.34 | 2 | 168.1 | 1.4 | 59.3 | 3.5 |
| 2 0 5 | 1.9148 | 47.44 | 2 | 275.8 | 3.8 | 76.1 | 5.7 |
| 3 −5 5 | 1.9079 | 47.62 | 2 | 393.9 | 7.7 | 101.2 | 10.1 |
| 3 −6 4 | 1.8991 | 47.86 | 2 | 332.2 | 5.4 | 94.8 | 8.8 |
| 4 −6 2 | 1.8804 | 48.37 | 2 | 306.0 | 4.5 | 86.0 | 7.1 |
| 5 −5 1 | 1.8688 | 48.69 | 2 | 217.0 | 2.2 | 67.2 | 4.3 |
| 0 2 5 | 1.8599 | 48.93 | 2 | 265.8 | 3.3 | 82.7 | 6.4 |
| 2 −5 6 | 1.8510 | 49.18 | 2 | 213.6 | 2.1 | 61.3 | 3.5 |
| 5 0 −4 | 1.8460 | 49.33 | 2 | 224.9 | 2.3 | 69.9 | 4.5 |
| 2 5 −2 | 1.8446 | 49.37 | 2 | 226.0 | 2.3 | 65.4 | 4.0 |
| 4 −6 3 | 1.8399 | 49.50 | 2 | 222.8 | 2.3 | 75.3 | 5.2 |
| −4 5 2 | 1.8359 | 49.62 | 2 | 243.0 | 2.7 | 76.6 | 5.4 |
| 4 0 3 | 1.8340 | 49.67 | 2 | 277.2 | 3.5 | 63.8 | 3.7 |
| 3 3 1 | 1.8294 | 49.80 | 2 | 175.6 | 1.4 | 63.4 | 3.7 |
| 1 1 −7 | 1.8246 | 49.94 | 2 | 236.6 | 2.5 | 63.8 | 3.7 |
| 2 5 −5 | 1.7945 | 50.84 | 2 | 238.2 | 2.4 | 81.1 | 5.8 |
| 3 4 −5 | 1.7911 | 50.94 | 2 | 303.1 | 3.9 | 85.8 | 6.5 |
| −3 4 4 | 1.7785 | 51.33 | 2 | 302.4 | 3.8 | 81.8 | 5.8 |
| 4 −4 5 | 1.7669 | 51.69 | 2 | 248.9 | 2.6 | 70.0 | 4.2 |
| 4 1 −6 | 1.7650 | 51.75 | 2 | 404.0 | 6.7 | 115.8 | 11.5 |
| 4 3 −1 | 1.7564 | 52.03 | 2 | 377.8 | 5.8 | 103.4 | 9.1 |
| 4 −3 5 | 1.7519 | 52.17 | 2 | 263.9 | 2.8 | 77.4 | 5.1 |
| 2 −7 4 | 1.7487 | 52.27 | 2 | 307.7 | 3.8 | 97.5 | 8.0 |
| −5 4 3 | 1.7406 | 52.53 | 2 | 196.9 | 1.5 | 71.4 | 4.3 |
| 2 0 −7 | 1.7352 | 52.71 | 2 | 209.1 | 1.7 | 63.2 | 3.3 |
| 0 6 −6 | 1.7350 | 52.71 | 2 | 315.8 | 3.9 | 89.9 | 6.7 |
| 1 0 −7 | 1.7334 | 52.77 | 2 | 316.2 | 3.9 | 90.4 | 6.8 |
| −1 6 1 | 1.7309 | 52.85 | 2 | 406.7 | 6.5 | 116.1 | 11.2 |
| 5 0 −5 | 1.7281 | 52.94 | 2 | 223.4 | 2.0 | 63.3 | 3.3 |
| 1 −5 7 | 1.7257 | 53.02 | 2 | 276.6 | 3.0 | 79.3 | 5.2 |
| −4 1 6 | 1.7164 | 53.33 | 2 | 205.6 | 1.6 | 66.1 | 3.6 |
| 5 −6 2 | 1.7143 | 53.40 | 2 | 241.5 | 2.2 | 70.5 | 4.0 |
| 2 5 −6 | 1.7023 | 53.81 | 2 | 226.1 | 1.9 | 67.2 | 3.6 |
| 6 −1 0 | 1.6859 | 54.38 | 2 | 276.4 | 2.8 | 82.8 | 5.4 |
| 2 4 2 | 1.6626 | 55.20 | 2 | 603.5 | 13.0 | 179.9 | 25.0 |
| 6 −4 2 | 1.6514 | 55.61 | 2 | 437.2 | 6.7 | 131.7 | 13.2 |
| 4 0 4 | 1.6503 | 55.65 | 2 | 197.9 | 1.4 | 65.7 | 3.3 |
| −4 2 6 | 1.6308 | 56.37 | 2 | 477.6 | 7.7 | 138.9 | 14.4 |
| 1 −4 8 | 1.5868 | 58.08 | 2 | 198.8 | 1.3 | 68.0 | 3.3 |
| 6 −4 3 | 1.5751 | 58.55 | 2 | 311.0 | 3.0 | 86.6 | 5.3 |
| 0 7 −6 | 1.5659 | 58.93 | 2 | 299.1 | 2.7 | 94.3 | 6.2 |
| 5 3 −4 | 1.5509 | 59.56 | 2 | 188.6 | 1.1 | 68.7 | 3.2 |
| 2 1 6 | 1.5236 | 60.74 | 2 | 233.1 | 1.6 | 76.8 | 3.9 |
| 2 −3 8 | 1.4997 | 61.81 | 2 | 231.1 | 1.5 | 75.2 | 3.7 |
| 4 −8 1 | 1.4770 | 62.87 | 2 | 239.5 | 1.5 | 72.2 | 3.3 |
| 2 −2 8 | 1.4541 | 63.98 | 2 | 282.5 | 2.0 | 82.1 | 4.2 |
| 6 2 −4 | 1.4516 | 64.10 | 2 | 434.7 | 4.8 | 140.4 | 12.1 |
| 4 −8 0 | 1.4299 | 65.19 | 2 | 330.2 | 2.7 | 104.6 | 6.6 |
| 2 5 −9 | 1.3662 | 68.64 | 2 | 224.8 | 1.1 | 77.0 | 3.3 |

## Limits

As a test, six supercells were drawn from the harmonic phonons' own distribution of displacements, with zero-point motion. This is the rms force that the harmonic constants miss in them, as a share of the whole, at the first of 100, 300 and 600 K where it passes 40%. The test's supercell is smaller than the phonons', and has harmonic constants of its own. A large share need not shift an element's mean frequency much.

| T (K) | All atoms of S4 | Li | Na | Cu | Ga | Br |
| --- | --- | --- | --- | --- | --- | --- |
| 100 | 41% | 66% | 27% | 35% | 27% | 39% |

Texture, absorption, anomalous scattering and diffuse scattering are left out. The peaks' angles have no error bar, since the learned potential's relaxed structure is too far from DFT's for their lines to be compared. No thermal expansion could be calculated for S4, so its cell is the static one, and a warm sample's lines would shift. For these phonons DFT's structure of S4 was relaxed afresh in the learned potential, which changed it by 0.9% in volume and up to 0.37 Å in an atom's place. Only the thermal motion and expansion come from the result, which can differ from the search's structure too. In S4 41% of the rms force at 100 K isn't harmonic, so its values at that temperature and above are rough. No separate long-range electric term is added to the phonons, so the splitting of longitudinal from transverse optical modes is missing at Γ and rough near it.
